# Growing a film: the amorphous limit and substrates: TlAgAs3AuO9, polymorph S32

The nominal charges in TlAgAs3AuO9 are Tl +1, Ag +1, As +5, Au +1 and O -2.

Five copies of S1, of 120 atoms each, were melted in the learned potential at 2500 K, which is superheated and no melting point, and held there for 8 ps. Each liquid was relaxed as it stood, and also cooled from 1875 to 500 K at 43 K/ps and then relaxed.

To melt it, the crystal was expanded and heated in steps. The slowest element's mean square displacement in each step, as the median of the five, and then in each held liquid over its second half:
```
1200 K  1.11 Å²
1600 K  2.56 Å²
2000 K  3.36 Å²
2500 K  4.61 Å²
in the liquids: 9.0 10.6 8.0 11.7 9.1 Å²
```

Energies in meV/atom at 0 K. Strongest Bragg peak (S1 has 0.83; above 0.5 not counted as a glass). Share of the nominal anions bonded to another one.
```
melt  quench   E - E(S1)  V/V(S1)  Bragg peak  paired anions
   1  at once     +167.6     1.21        0.15           0.03
   2  at once     +175.5     1.19        0.13           0.03
   3  at once     +129.4     1.24        0.13           0.00
   4  at once     +205.1     1.20        0.10           0.06
   5  at once     +162.3     1.22        0.12           0.03
   1  cooled      +140.8     1.20        0.20           0.03
   2  cooled      +134.4     1.23        0.14           0.03
   3  cooled      +116.4     1.24        0.17           0.00
   4  cooled      +133.3     1.24        0.12           0.06
   5  cooled      +121.1     1.21        0.12           0.03
at once: 5 glasses, lowest +129.4, mean +168.0, standard deviation 27.2
cooled: 5 glasses, lowest +116.4, mean +129.2, standard deviation 10.1
```

The samples are small and were cooled in picoseconds, so a real amorphous film would lie lower, and the limit is an upper bound. The standard deviation is between melts, and leaves out the error of the potential. Only lattices were compared, with nothing calculated of the interface or of reactions at it. Matches in large cells often arise by chance.

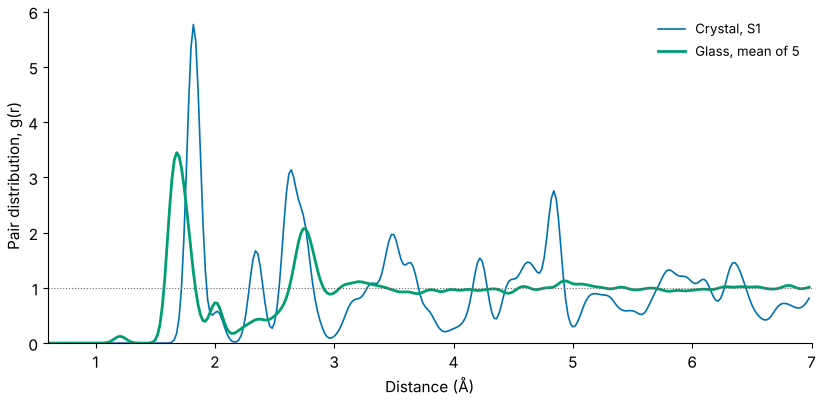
The pair distribution of all atoms in S1 and in the cooled glasses, broadened by 0.05 Å.

Each close polymorph's matches follow. Planes are indexed in the conventional cell on the first line, and a positive strain stretches the film.

```
S32: C2/m, a b c 14.684 8.462 6.412, angles 90.0 102.9 90.0, from DFT, at this ordering's positions with shared sites taken as one
substrate  face        film plane  cells, film:substrate  area (Å²)  film's strains (%)
ZnO        (0 0 0 1)   (1 1 0)                       1:6       54.2  +1.14 +0.61
Pt         (1 1 1)     (0 0 1)                       1:9       60.1  -1.51 -1.70
InP        (1 1 1)     (0 0 1)                       1:4       60.0  -1.61 -1.80
Al2O3      (0 0 0 1)   (0 0 1)                       1:3       58.6  -2.78 -2.96
MgO        (0 0 1)     (2 0 -1)                      1:8       70.1  -1.04 -2.63
Au         (1 1 1)     (0 0 1)                       1:9       65.6  +2.87 +2.67
substrates that match: 14 of 29, the first 6 shown
```

```
S47: C2/m, a b c 14.606 8.421 12.993, angles 90.0 92.1 90.0, from DFT
substrate  face        film plane  cells, film:substrate  area (Å²)  film's strains (%)
Pt         (1 1 1)     (0 0 1)                       1:9       60.1  -1.03 -1.17
InP        (1 1 1)     (0 0 1)                       1:4       60.0  -1.14 -1.28
Al2O3      (0 0 0 1)   (0 0 1)                       1:3       58.6  -2.31 -2.45
AlN        (0 0 0 1)   (0 0 1)                       1:7       58.3  -2.55 -2.70
ZnO        (0 0 0 1)   (0 0 1)                       1:7       63.3  +1.51 +1.36
substrates that match: 5 of 29
```

```
S50: Cm, a b c 14.606 8.422 14.034, angles 90.0 112.2 90.0, from DFT
substrate  face        film plane  cells, film:substrate  area (Å²)  film's strains (%)
Pt         (1 1 1)     (0 0 1)                       1:9       60.1  -1.04 -1.18
InP        (1 1 1)     (0 0 1)                       1:4       60.0  -1.15 -1.28
Al2O3      (0 0 0 1)   (0 0 1)                       1:3       58.6  -2.32 -2.45
AlN        (0 0 0 1)   (0 0 1)                       1:7       58.3  -2.56 -2.70
ZnO        (0 0 0 1)   (0 0 1)                       1:7       63.3  +1.50 +1.36
LiF        (0 0 1)     (1 0 0)                      1:15      118.6  +0.19 +0.18
substrates that match: 6 of 29
```

```
S49: C2/m, a b c 14.606 8.423 13.740, angles 90.0 108.9 90.0, from DFT
substrate  face        film plane  cells, film:substrate  area (Å²)  film's strains (%)
Pt         (1 1 1)     (0 0 1)                       1:9       60.1  -1.05 -1.17
InP        (1 1 1)     (0 0 1)                       1:4       60.0  -1.16 -1.28
Al2O3      (0 0 0 1)   (0 0 1)                       1:3       58.6  -2.33 -2.45
AlN        (0 0 0 1)   (0 0 1)                       1:7       58.3  -2.57 -2.69
ZnO        (0 0 0 1)   (0 0 1)                       1:7       63.3  +1.49 +1.37
LiF        (0 0 1)     (1 1 -1)                     1:15      118.6  +1.79 -0.92
substrates that match: 6 of 29
```

```
S61: P1, a b c 8.421 8.430 13.299, angles 78.2 81.3 60.1, from DFT
substrate  face        film plane  cells, film:substrate  area (Å²)  film's strains (%)
Pt         (1 1 1)     (0 0 1)                       1:9       60.1  -1.04 -1.19
InP        (1 1 1)     (0 0 1)                       1:4       60.0  -1.14 -1.30
Al2O3      (0 0 0 1)   (0 0 1)                       1:3       58.6  -2.31 -2.47
AlN        (0 0 0 1)   (0 0 1)                       1:7       58.3  -2.56 -2.71
ZnO        (0 0 0 1)   (0 0 1)                       1:7       63.3  +1.51 +1.35
LiF        (0 0 1)     (0 1 1)                      1:15      118.6  +2.38 -2.01
substrates that match: 8 of 29, the first 6 shown
```

```
F1: Cm, a b c 14.641 8.440 14.536, angles 90.0 109.6 90.0, from DFT, at this ordering's positions with shared sites taken as one
substrate  face        film plane  cells, film:substrate  area (Å²)  film's strains (%)
Pt         (1 1 1)     (0 0 1)                       1:9       60.1  -1.26 -1.41
InP        (1 1 1)     (0 0 1)                       1:4       60.0  -1.36 -1.51
Al2O3      (0 0 0 1)   (0 0 1)                       1:3       58.6  -2.53 -2.68
AlN        (0 0 0 1)   (0 0 1)                       1:7       58.3  -2.78 -2.92
ZnO        (0 0 0 1)   (0 0 1)                       1:7       63.3  +1.28 +1.13
substrates that match: 5 of 29
```

```
F2: Cm, a b c 14.683 8.440 14.592, angles 90.0 109.7 90.0, from DFT, at this ordering's positions with shared sites taken as one
substrate  face        film plane  cells, film:substrate  area (Å²)  film's strains (%)
Pt         (1 1 1)     (0 0 1)                       1:9       60.1  -1.25 -1.69
InP        (1 1 1)     (0 0 1)                       1:4       60.0  -1.36 -1.80
Al2O3      (0 0 0 1)   (0 0 1)                       1:3       58.6  -2.53 -2.96
ZnO        (0 0 0 1)   (0 0 1)                       1:7       63.3  +1.28 +0.83
AlN        (0 0 0 1)   (1 0 0)                      1:14      116.6  -2.60 -2.77
substrates that match: 5 of 29
```

```
F1-8: Cm, a b c 14.688 8.442 14.547, angles 90.0 109.7 90.0, from DFT
substrate  face        film plane  cells, film:substrate  area (Å²)  film's strains (%)
Pt         (1 1 1)     (0 0 1)                       1:9       60.1  -1.28 -1.72
InP        (1 1 1)     (0 0 1)                       1:4       60.0  -1.39 -1.83
Al2O3      (0 0 0 1)   (0 0 1)                       1:3       58.6  -2.56 -2.99
ZnO        (0 0 0 1)   (0 0 1)                       1:7       63.3  +1.25 +0.80
AlN        (0 0 0 1)   (1 0 0)                      1:14      116.6  -2.30 -2.80
substrates that match: 5 of 29
```

```
S1767: P1, a b c 5.708 6.112 7.165, angles 76.6 85.2 76.4, from DFT
substrate  face        film plane  cells, film:substrate  area (Å²)  film's strains (%)
BaF2       (1 1 0)     (1 0 1)                       1:2       53.8  +2.13 -1.82
Pt         (1 1 1)     (1 1 0)                       1:8       53.5  +2.71 +0.18
MgO        (1 1 0)     (1 0 0)                       2:7       86.8  +2.88 -1.01
ZnO        (0 0 0 1)   (0 1 0)                       2:9       81.4  +2.85 -2.95
SrTiO3     (1 1 1)     (1 1 0)                       2:4      105.2  +1.89 -0.63
substrates that match: 5 of 29
```

Those substrates' conventional cells, in Å, as relaxed in r²SCAN+rVV10:
```
ZnO      P6_3mc    3.231 3.231 5.201
Pt       Fm-3m     3.929 3.929 3.929
InP      F-43m     5.887 5.887 5.887
Al2O3    R-3c      4.750 4.750 12.962
MgO      Fm-3m     4.187 4.187 4.187
Au       Fm-3m     4.103 4.103 4.103
AlN      P6_3mc    3.101 3.101 4.969
LiF      Fm-3m     3.977 3.977 3.977
BaF2     Fm-3m     6.166 6.166 6.166
SrTiO3   Pm-3m     3.897 3.897 3.897
```
